# Field gradients at the nuclei: TbNd2Zr3, polymorph F1

TbNd2Zr3 is treated as an alloy, with no charges.

A nucleus with a spin above 1/2 isn't spherical, so its energy depends on its direction in the gradient of the electric field at its site. That gradient is a traceless tensor, zero at a cubic site, and comes mostly from the atom's own p and d electrons close to the nucleus. It is therefore a sensitive mark of how a site is bonded. Its principal values are ordered so that |Vxx| ≤ |Vyy| ≤ |Vzz|, and it is described by Vzz and the asymmetry η = |Vxx − Vyy|/|Vzz|. The sign of Vzz means little where η is near 1.

VASP finds the tensor from the all-electron density that the PAW method rebuilds inside each atom. The structures are held as they were relaxed in r²SCAN+rVV10, and the dispersion term, which hardly touches the density, is left out here. Each run is made in r²SCAN and again in LAK, a meta-GGA of another design, and the difference is the error bar. Each functional has its own zero of total energy, so the two energies can't be compared. The bar shows how far a value hangs on the functional, and leaves out the error of the structure, vibrations and spin–orbit coupling. Like atoms' values are averaged. A gradient under 0.005×10²¹ V/m² is within the numerical noise, and gets no η or coupling.

The coupling C_Q = eQVzz/h sets the levels of H = h C_Q [3Iz² − I(I + 1) + η(Ix² − Iy²)]/(4I(2I − 1)), whose transitions in no magnetic field are the lines of quadrupole resonance. Nuclear constants, which are inputs: ⁹¹Zr, spin 5/2, Q = -176 mb.

Orderings of polymorph F1: F1-1, Pbcm, 24 atoms, standing for orderings with 99% of the polymorph's weight at 300 K; F1-204, P1, 48 atoms, standing for orderings with 1% of the polymorph's weight at 300 K. Taken as metals: TbNd2Zr3, Zr, Nd, Tb. The 4f shell of Nd and Tb is frozen in the core, without spin.

For reference, Zr, Nd and Tb are relaxed in the same way and put through the same calculation. They made up the lowest mixture of competing phases at 0 K in the learned potential of the structure search. DFT may favour another mixture, so a sample that split could hold other phases, with other spectra.

Values at Nd, Tb are in VASP's tables but aren't used, since they hang on shells that this calculation treats poorly.

## TbNd2Zr3, polymorph F1, ordering F1-1

Within 0.02 Å its space group is Pbcm, and its cell of 24 atoms has these vectors in Å, which fix x, y and z: a₁ = (0.0000, 0.0000, -5.1946); a₂ = (0.0000, -5.5035, 0.0000); a₃ = (-24.1444, 0.0000, 0.0000). Each atom's number in VASP's tables for this cell (a supercell has its own), its site and its fractional coordinates are:

```
  1 Zr1   0.25000 0.57769 0.53337
  2 Zr1   0.75000 0.42231 0.46663
  3 Zr2   0.25000 0.07629 0.33637
  4 Zr3   0.25000 0.08091 0.60086
  5 Zr2   0.75000 0.92371 0.66363
  6 Zr3   0.75000 0.91909 0.39914
  7 Zr1   0.75000 0.92231 0.53337
  8 Zr1   0.25000 0.07769 0.46663
  9 Zr2   0.75000 0.42371 0.33637
 10 Zr3   0.75000 0.41909 0.60086
 11 Zr2   0.25000 0.57629 0.66363
 12 Zr3   0.25000 0.58091 0.39914
 13 Nd1   0.75000 0.00189 0.05241
 14 Nd2   0.75000 0.49813 0.15281
 15 Nd1   0.75000 0.50189 0.94759
 16 Nd2   0.25000 0.50187 0.84719
 17 Nd1   0.25000 0.49811 0.05241
 18 Nd2   0.25000 0.00187 0.15281
 19 Nd1   0.25000 0.99811 0.94759
 20 Nd2   0.75000 0.99813 0.84719
 21 Tb1   0.75000 0.97364 0.25644
 22 Tb1   0.75000 0.47364 0.74356
 23 Tb1   0.25000 0.52636 0.25644
 24 Tb1   0.25000 0.02636 0.74356
```

| Site | Atoms in the cell | Neighbours (within 1.2 times either atom's nearest, as they are or scaled by covalent radii, with no atom but hydrogen between; a cation among anions lists only those) |
| --- | --- | --- |
| Zr1 | 4 | 12 Zr at 3.14–3.24 Å |
| Zr2 | 4 | 7 Zr at 3.12–3.23 Å; 4 Tb at 3.14–3.59 Å |
| Zr3 | 4 | 11 Zr at 3.12–3.24 Å; 1 Tb at 3.46 Å |
| Nd1 | 4 | 12 Nd at 3.55–3.80 Å |
| Nd2 | 4 | 8 Nd at 3.55–3.80 Å; 4 Tb at 3.61–3.82 Å |
| Tb1 | 4 | 5 Zr at 3.14–3.59 Å; 2 Tb at 3.58 Å; 4 Nd at 3.61–3.82 Å |

The main run is in r²SCAN, on a 8×8×2 mesh of k-points. Its settings, its last cycles and its gradients are:

```
ENCUT = 600
LASPH = True
EDIFF = 4.8e-06
ISMEAR = 0
SIGMA = 0.1
METAGGA = R2SCAN
LEFG = True

       N       E                     dE             d eps       ncg     rms          rms(c)
DAV:  35    -0.654165279179E+03    0.16875E-04   -0.16959E-05 14176   0.120E-02    0.182E-02
DAV:  36    -0.654165271511E+03    0.76680E-05   -0.29431E-05 16320   0.126E-02    0.123E-02
DAV:  37    -0.654165271559E+03   -0.47887E-07   -0.51484E-06 10560   0.874E-03
   1 F= -.65416527E+03 E0= -.65410018E+03  d E =-.130184E+00

Electric field gradients (V/A^2)
---------------------------------------------------------------------
 ion       V_xx      V_yy      V_zz      V_xy      V_xz      V_yz
---------------------------------------------------------------------
   1     -12.628   -22.429    35.057     2.059    -0.000     0.000
   2     -12.628   -22.429    35.057     2.059    -0.000     0.000
   3      24.291   -19.516    -4.775    14.056     0.000    -0.000
   4      -0.037   -29.118    29.155    -4.511    -0.000     0.000
   5      24.291   -19.516    -4.775    14.056     0.000     0.000
   6      -0.037   -29.118    29.155    -4.511    -0.000    -0.000
   7     -12.628   -22.429    35.057    -2.059     0.000     0.000
   8     -12.628   -22.429    35.057    -2.059    -0.000     0.000
   9      24.291   -19.516    -4.775   -14.056     0.000    -0.000
  10      -0.037   -29.118    29.155     4.511    -0.000    -0.000
  11      24.291   -19.516    -4.775   -14.056     0.000    -0.000
  12      -0.037   -29.118    29.155     4.511    -0.000    -0.000
  13      12.039   -30.547    18.507    -0.130    -0.000    -0.000
  14     -32.923     1.405    31.518    14.990     0.000    -0.000
  15      12.039   -30.547    18.507     0.130    -0.000    -0.000
  16     -32.923     1.405    31.518    14.990     0.000     0.000
  17      12.039   -30.547    18.507     0.130    -0.000     0.000
  18     -32.923     1.405    31.518   -14.990    -0.000     0.000
  19      12.039   -30.547    18.507    -0.130     0.000     0.000
  20     -32.923     1.405    31.518   -14.990    -0.000    -0.000
  21     -32.549    -6.187    38.737    15.263     0.000    -0.000
  22     -32.549    -6.187    38.737   -15.263     0.000    -0.000
  23     -32.549    -6.187    38.737   -15.263    -0.000     0.000
  24     -32.549    -6.187    38.737    15.263     0.000    -0.000
```

For an error bar it is repeated in LAK, on a 8×8×2 mesh of k-points. Its settings, its last cycles and its gradients are:

```
ENCUT = 600
LASPH = True
EDIFF = 4.8e-06
ISMEAR = 0
SIGMA = 0.1
METAGGA = LAK
LEFG = True

       N       E                     dE             d eps       ncg     rms          rms(c)
DAV:  33     0.712035463339E+03   -0.25857E-04   -0.37797E-05 15728   0.174E-02    0.452E-02
DAV:  34     0.712035471833E+03    0.84944E-05   -0.98811E-06 11880   0.102E-02    0.396E-02
DAV:  35     0.712035475044E+03    0.32107E-05   -0.13350E-05 13296   0.991E-03
   1 F= 0.71203548E+03 E0= 0.71209939E+03  d E =-.127829E+00

Electric field gradients (V/A^2)
---------------------------------------------------------------------
 ion       V_xx      V_yy      V_zz      V_xy      V_xz      V_yz
---------------------------------------------------------------------
   1     -13.045   -21.914    34.959     1.511    -0.000     0.000
   2     -13.045   -21.914    34.959     1.511    -0.000     0.000
   3      26.697   -19.410    -7.286    15.897     0.000    -0.000
   4       0.301   -28.171    27.870    -5.032    -0.000     0.000
   5      26.697   -19.410    -7.286    15.897     0.000     0.000
   6       0.301   -28.171    27.870    -5.032    -0.000    -0.000
   7     -13.045   -21.914    34.959    -1.511    -0.000     0.000
   8     -13.045   -21.914    34.959    -1.511    -0.000     0.000
   9      26.697   -19.410    -7.286   -15.897     0.000    -0.000
  10       0.301   -28.171    27.870     5.032    -0.000    -0.000
  11      26.697   -19.410    -7.286   -15.897     0.000    -0.000
  12       0.301   -28.171    27.870     5.032    -0.000     0.000
  13      12.368   -31.808    19.440     0.539    -0.000    -0.000
  14     -38.969     5.180    33.789    15.184     0.000    -0.000
  15      12.368   -31.808    19.440    -0.539    -0.000    -0.000
  16     -38.969     5.180    33.789    15.184     0.000     0.000
  17      12.368   -31.808    19.440    -0.539    -0.000     0.000
  18     -38.969     5.180    33.789   -15.184    -0.000     0.000
  19      12.368   -31.808    19.440     0.539     0.000     0.000
  20     -38.969     5.180    33.789   -15.184    -0.000    -0.000
  21     -38.478    -2.492    40.970     8.940     0.000    -0.000
  22     -38.478    -2.492    40.970    -8.940     0.000     0.000
  23     -38.478    -2.492    40.970    -8.940    -0.000     0.000
  24     -38.478    -2.492    40.970     8.940     0.000     0.000
```

At Zr1, atom 1 of the table, the tensor's principal values are -12.21, -22.84 and 35.06 V/Å². As 1 V/Å² is 10²⁰ V/m², Vzz = 3.506×10²¹ V/m², and η = |-1.221 − (-2.284)|/3.506 = 0.30. Its coupling is C_Q = eQVzz/h = 0.02418 × (-176) × (3.506) = -14.919 MHz.

| Site | Atoms | Vzz (10²¹ V/m²) | η |
| --- | --- | --- | --- |
| Zr1 | 4 | +3.506 ± 0.010 | 0.30 ± 0.04 |
| Zr2 | 4 | +2.841 ± 0.323 | 0.66 ± 0.12 |
| Zr3 | 4 | -2.980 ± 0.077 | 0.96 ± 0.04 |

| Site | Nucleus | C_Q (MHz) | Lines with no applied or hyperfine field (MHz) |
| --- | --- | --- | --- |
| Zr1 | ⁹¹Zr | -14.92 ± 0.04 | 2.45, 4.40 |
| Zr2 | ⁹¹Zr | -12.09 ± 1.38 | 2.53, 3.38 |
| Zr3 | ⁹¹Zr | +12.68 ± 0.33 | 3.26, 3.38 |

## TbNd2Zr3, polymorph F1, ordering F1-204

Within 0.02 Å its space group is P1, and its cell of 48 atoms has these vectors in Å, which fix x, y and z: a₁ = (7.5711, 0.0000, 0.0000); a₂ = (0.4383, 7.5609, 0.0000); a₃ = (0.0306, 0.0327, 24.1339). Each atom's number in VASP's tables for this cell (a supercell has its own), its site and its fractional coordinates are:

```
  1 Zr1   0.33543 0.83558 0.85062
  2 Zr2   0.58410 0.08389 0.78735
  3 Zr3   0.66460 0.66481 0.52310
  4 Zr4   0.33559 0.83574 0.58482
  5 Zr5   0.91343 0.91349 0.72078
  6 Zr6   0.58725 0.08706 0.65292
  7 Zr7   0.91267 0.91137 0.85132
  8 Zr8   0.66435 0.66433 0.78802
  9 Zr9   0.58777 0.08884 0.52259
 10 Zr10  0.91600 0.91647 0.58652
 11 Zr11  0.33668 0.83659 0.71982
 12 Zr12  0.66343 0.66366 0.65356
 13 Zr13  0.83524 0.33506 0.84986
 14 Zr14  0.08403 0.58392 0.78750
 15 Zr15  0.16502 0.16431 0.52270
 16 Zr16  0.83610 0.33564 0.58501
 17 Zr17  0.41338 0.41332 0.72075
 18 Zr18  0.08702 0.58750 0.65272
 19 Zr19  0.41161 0.41226 0.85123
 20 Zr20  0.16461 0.16432 0.78799
 21 Zr21  0.08823 0.58848 0.52252
 22 Zr22  0.41612 0.41614 0.58674
 23 Zr23  0.83720 0.33688 0.71960
 24 Zr24  0.16402 0.16343 0.65349
 25 Nd1   0.61127 0.11081 0.93439
 26 Nd2   0.37787 0.87928 0.23930
 27 Nd3   0.36505 0.86531 0.03024
 28 Nd4   0.62182 0.62702 0.13220
 29 Nd5   0.88841 0.88806 0.43979
 30 Nd6   0.63140 0.13099 0.33575
 31 Nd7   0.87658 0.87909 0.23592
 32 Nd8   0.61989 0.12003 0.12993
 33 Nd9   0.62606 0.62442 0.33528
 34 Nd10  0.87353 0.37259 0.23376
 35 Nd11  0.88233 0.38142 0.03675
 36 Nd12  0.12654 0.12071 0.13167
 37 Nd13  0.38894 0.39039 0.43941
 38 Nd14  0.12189 0.62303 0.33461
 39 Nd15  0.37305 0.37049 0.23593
 40 Nd16  0.13352 0.63365 0.13486
 41 Tb1   0.63844 0.63493 0.93136
 42 Tb2   0.88108 0.86914 0.03343
 43 Tb3   0.36535 0.86572 0.43983
 44 Tb4   0.10751 0.60743 0.92997
 45 Tb5   0.13539 0.13867 0.93139
 46 Tb6   0.36913 0.38076 0.03341
 47 Tb7   0.86399 0.36346 0.44110
 48 Tb8   0.12387 0.12637 0.33694
```

| Site | Atoms in the cell | Neighbours (within 1.2 times either atom's nearest, as they are or scaled by covalent radii, with no atom but hydrogen between; a cation among anions lists only those) |
| --- | --- | --- |
| Zr1 | 1 | 7 Zr at 3.13–3.22 Å; 3 Tb at 3.16–3.31 Å; 1 Nd at 3.65 Å |
| Zr2 | 1 | 11 Zr at 3.13–3.24 Å; 1 Nd at 3.56 Å |
| Zr3 | 1 | 7 Zr at 3.12–3.23 Å; 1 Nd at 3.18 Å; 2 Tb at 3.32–3.33 Å; 1 Nd at 3.64 Å |
| Zr4 | 1 | 11 Zr at 3.11–3.26 Å; 1 Tb at 3.51 Å |
| Zr5 | 1 | 12 Zr at 3.15–3.24 Å |
| Zr6 | 1 | 12 Zr at 3.15–3.24 Å |
| Zr7 | 1 | 7 Zr at 3.13–3.23 Å; 3 Tb at 3.15–3.59 Å; 1 Nd at 3.33 Å |
| Zr8 | 1 | 11 Zr at 3.12–3.25 Å; 1 Tb at 3.47 Å |
| Zr9 | 1 | 7 Zr at 3.12–3.23 Å; 1 Tb at 3.17 Å; 2 Nd at 3.33 Å; 1 Tb at 3.61 Å |
| Zr10 | 1 | 11 Zr at 3.14–3.24 Å; 1 Nd at 3.56 Å |
| Zr11 | 1 | 12 Zr at 3.16–3.26 Å |
| Zr12 | 1 | 12 Zr at 3.15–3.25 Å |
| Zr13 | 1 | 7 Zr at 3.12–3.23 Å; 1 Nd at 3.20 Å; 3 Tb at 3.30–3.57 Å |
| Zr14 | 1 | 11 Zr at 3.12–3.25 Å; 1 Tb at 3.45 Å |
| Zr15 | 1 | 7 Zr at 3.12–3.23 Å; 1 Nd at 3.19 Å; 2 Tb at 3.31–3.32 Å; 1 Nd at 3.65 Å |
| Zr16 | 1 | 11 Zr at 3.12–3.25 Å; 1 Tb at 3.49 Å |
| Zr17 | 1 | 12 Zr at 3.15–3.23 Å |
| Zr18 | 1 | 12 Zr at 3.14–3.25 Å |
| Zr19 | 1 | 7 Zr at 3.13–3.23 Å; 3 Tb at 3.14–3.59 Å; 1 Nd at 3.33 Å |
| Zr20 | 1 | 11 Zr at 3.12–3.25 Å; 1 Tb at 3.47 Å |
| Zr21 | 1 | 7 Zr at 3.11–3.23 Å; 1 Tb at 3.16 Å; 2 Nd at 3.32–3.33 Å; 1 Tb at 3.64 Å |
| Zr22 | 1 | 11 Zr at 3.14–3.23 Å; 1 Nd at 3.57 Å |
| Zr23 | 1 | 12 Zr at 3.14–3.25 Å |
| Zr24 | 1 | 12 Zr at 3.16–3.25 Å |
| Nd1 | 1 | 5 Zr at 3.20–3.65 Å; 2 Nd at 3.56–3.88 Å; 4 Tb at 3.58–3.60 Å; 2 Tb at 3.99 Å |
| Nd2 | 1 | 11 Nd at 3.49–3.86 Å; 1 Tb at 3.51 Å |
| Nd3 | 1 | 7 Tb at 3.55–3.91 Å; 5 Nd at 3.55–3.70 Å |
| Nd4 | 1 | 10 Nd at 3.50–3.88 Å; 2 Tb at 3.64 Å |
| Nd5 | 1 | 5 Zr at 3.18–3.65 Å; 3 Tb at 3.59–3.61 Å; 3 Nd at 3.61–3.84 Å; 2 Tb at 3.97–3.99 Å |
| Nd6 | 1 | 8 Nd at 3.53–3.84 Å; 4 Tb at 3.61–3.85 Å |
| Nd7 | 1 | 11 Nd at 3.53–3.84 Å; 1 Tb at 3.66 Å |
| Nd8 | 1 | 2 Tb at 3.53 Å; 10 Nd at 3.64–3.84 Å |
| Nd9 | 1 | 10 Nd at 3.49–3.84 Å; 2 Tb at 3.63–3.64 Å |
| Nd10 | 1 | 11 Nd at 3.57–3.84 Å; 1 Tb at 3.59 Å |
| Nd11 | 1 | 5 Nd at 3.48–3.88 Å; 7 Tb at 3.58–3.89 Å |
| Nd12 | 1 | 10 Nd at 3.48–3.89 Å; 2 Tb at 3.62–3.64 Å |
| Nd13 | 1 | 5 Zr at 3.19–3.64 Å; 5 Tb at 3.59–3.99 Å; 3 Nd at 3.61–3.63 Å |
| Nd14 | 1 | 8 Nd at 3.53–3.82 Å; 4 Tb at 3.69–3.83 Å |
| Nd15 | 1 | 11 Nd at 3.54–3.86 Å; 1 Tb at 3.65 Å |
| Nd16 | 1 | 2 Tb at 3.53 Å; 10 Nd at 3.57–3.89 Å |
| Tb1 | 1 | 5 Zr at 3.14–3.59 Å; 3 Tb at 3.55–3.79 Å; 3 Nd at 3.55–3.63 Å; 1 Nd at 3.99 Å |
| Tb2 | 1 | 9 Nd at 3.53–3.91 Å; 3 Tb at 3.57–3.79 Å |
| Tb3 | 1 | 5 Zr at 3.17–3.64 Å; 7 Nd at 3.59–3.99 Å; 1 Tb at 3.60 Å |
| Tb4 | 1 | 5 Zr at 3.16–3.57 Å; 4 Tb at 3.54–3.57 Å; 2 Nd at 3.58–3.73 Å |
| Tb5 | 1 | 5 Zr at 3.15–3.59 Å; 3 Tb at 3.54–3.79 Å; 3 Nd at 3.55–3.62 Å; 1 Nd at 3.99 Å |
| Tb6 | 1 | 9 Nd at 3.53–3.91 Å; 3 Tb at 3.57–3.79 Å |
| Tb7 | 1 | 5 Zr at 3.16–3.61 Å; 7 Nd at 3.59–3.99 Å; 1 Tb at 3.61 Å |
| Tb8 | 1 | 10 Nd at 3.51–3.84 Å; 2 Tb at 3.60 Å |

The main run is in r²SCAN, on a 6×6×2 mesh of k-points. Its settings, its last cycles and its gradients are:

```
ENCUT = 600
LASPH = True
EDIFF = 9.6e-06
ISMEAR = 0
SIGMA = 0.1
METAGGA = R2SCAN
LEFG = True

       N       E                     dE             d eps       ncg     rms          rms(c)
DAV:  31    -0.130799389229E+04    0.58439E-03   -0.96844E-04 40035   0.885E-02    0.713E-02
DAV:  32    -0.130799389403E+04   -0.17366E-05   -0.50725E-04 32835   0.397E-02    0.318E-02
DAV:  33    -0.130799390048E+04   -0.64548E-05   -0.69189E-05 28350   0.209E-02
   1 F= -.13079939E+04 E0= -.13078685E+04  d E =-.250856E+00

Electric field gradients (V/A^2)
---------------------------------------------------------------------
 ion       V_xx      V_yy      V_zz      V_xy      V_xz      V_yz
---------------------------------------------------------------------
   1      -7.076    -6.789    13.865    -8.934     9.746     8.659
   2      -3.641    -0.281     3.922   -29.300     4.435     4.155
   3     -10.775   -11.112    21.886    -5.058     5.565     8.592
   4      -0.802     1.823    -1.021   -30.149    -4.239    -3.554
   5       5.309     7.563   -12.872   -28.613     0.013     0.878
   6       5.282     8.590   -13.873   -28.254    -0.095    -0.371
   7     -11.018   -13.068    24.085    -9.272    -7.009   -10.413
   8      -2.786     3.556    -0.769   -30.131    -3.766    -3.964
   9     -13.051   -10.378    23.430    -9.929   -11.779    -9.844
  10      -3.211     0.683     2.528   -30.873     4.596     4.026
  11       4.436     7.690   -12.127   -29.083    -2.377    -1.914
  12       4.195     8.238   -12.433   -28.295    -2.942    -2.112
  13     -11.630   -10.849    22.479    -3.586     9.536     9.346
  14      -1.355     1.902    -0.547   -29.567     2.714     2.531
  15     -11.394   -11.448    22.842    -6.002    10.068     6.423
  16      -2.153     2.577    -0.424   -29.565    -3.875    -3.796
  17       4.024     8.373   -12.397   -27.871     0.744    -0.112
  18       4.700     6.871   -11.570   -26.711    -0.471     0.148
  19     -14.097   -10.276    24.373    -8.180   -10.636    -6.383
  20      -0.067     0.586    -0.519   -30.527    -4.021    -3.246
  21     -11.719   -13.402    25.122   -10.072   -11.414   -11.801
  22      -3.439     0.315     3.124   -30.585     4.230     4.568
  23       4.150     7.614   -11.764   -27.763    -2.015    -2.218
  24       4.850     6.758   -11.608   -28.416    -2.546    -3.078
  25      16.870    18.965   -35.834   -20.649   -40.963   -38.732
  26      -8.760    -1.696    10.456   -19.912     6.137    -8.092
  27       6.551     6.165   -12.716    -8.691   -26.566   -23.626
  28     -11.427    -0.210    11.637   -40.181    -3.692    -2.342
  29      19.346    14.457   -33.803   -22.147   -28.081   -32.273
  30      -6.906    14.646    -7.740   -28.026    10.011    10.492
  31     -13.533    -2.314    15.848   -38.078   -12.639     0.302
  32      -0.606     4.752    -4.146   -16.724    -5.777    -6.779
  33      12.378     1.584   -13.963   -19.199    -8.610   -27.046
  34      -4.971    -3.272     8.243   -17.644   -11.132     0.088
  35       5.084     6.870   -11.954   -21.603   -15.558   -16.339
  36      -6.725    -7.229    13.954   -39.456    -3.013    -5.851
  37      13.311    23.363   -36.673   -19.811   -36.076   -29.078
  38      14.210     0.091   -14.301   -33.949     1.720    -0.618
  39      -7.611    -6.957    14.567   -38.354     9.611    -3.549
  40      -1.681    -2.219     3.900   -16.546     0.899    -0.779
  41      10.735    36.803   -47.538   -28.479     0.485    12.432
  42       4.790    11.564   -16.354   -30.944    -0.235    -0.805
  43      29.432    32.404   -61.835   -20.491     4.314     3.843
  44      22.348    26.283   -48.631   -17.801    -8.376    -8.081
  45      33.949    16.242   -50.191   -30.134    12.831     0.467
  46       8.496     7.459   -15.956   -30.840    -0.358    -1.441
  47      27.067    28.763   -55.830   -15.627     9.224    10.249
  48      -1.611     8.780    -7.168   -11.225   -17.256    -0.891
```

For an error bar it is repeated in LAK, on a 6×6×2 mesh of k-points. Its settings, its last cycles and its gradients are:

```
ENCUT = 600
LASPH = True
EDIFF = 9.6e-06
ISMEAR = 0
SIGMA = 0.1
METAGGA = LAK
LEFG = True

       N       E                     dE             d eps       ncg     rms          rms(c)
DAV:  28     0.142437062007E+04    0.58528E-04   -0.44709E-04 33915   0.555E-02    0.806E-02
DAV:  29     0.142437059720E+04   -0.22876E-04   -0.43210E-04 32385   0.444E-02    0.673E-02
DAV:  30     0.142437059415E+04   -0.30502E-05   -0.91777E-05 32325   0.210E-02
   1 F= 0.14243706E+04 E0= 0.14244927E+04  d E =-.244288E+00

Electric field gradients (V/A^2)
---------------------------------------------------------------------
 ion       V_xx      V_yy      V_zz      V_xy      V_xz      V_yz
---------------------------------------------------------------------
   1      -7.766    -7.662    15.428    -8.045    11.377    10.183
   2      -4.149    -0.918     5.067   -28.272     4.974     4.628
   3     -11.521   -12.482    24.003    -3.062     6.966     9.825
   4      -0.736     1.544    -0.808   -28.720    -4.286    -3.561
   5       5.165     7.688   -12.853   -28.358     0.066     0.958
   6       5.503     8.817   -14.320   -27.915    -0.257    -0.481
   7     -11.452   -15.508    26.960    -8.379    -7.860   -11.157
   8      -2.821     3.280    -0.459   -28.998    -3.708    -4.133
   9     -14.557   -11.463    26.020    -8.990   -12.699   -10.769
  10      -3.365     0.717     2.647   -30.193     5.414     4.818
  11       4.326     7.654   -11.980   -28.870    -1.934    -1.449
  12       4.156     8.289   -12.445   -28.282    -2.509    -1.704
  13     -12.908   -12.318    25.226    -1.586    10.821    10.520
  14      -1.444     1.734    -0.289   -28.654     3.235     3.008
  15     -12.709   -12.762    25.471    -3.987    11.570     7.963
  16      -2.074     2.667    -0.593   -28.215    -3.855    -3.776
  17       4.178     8.231   -12.409   -27.654     0.783    -0.076
  18       4.934     7.114   -12.048   -26.454    -0.691    -0.043
  19     -16.463   -10.808    27.271    -7.075   -11.403    -7.237
  20      -0.163     0.421    -0.258   -29.441    -4.227    -3.128
  21     -12.730   -14.919    27.649    -9.291   -12.270   -12.579
  22      -3.345    -0.027     3.373   -29.882     5.039     5.317
  23       4.231     7.662   -11.893   -27.527    -1.451    -1.760
  24       4.967     6.788   -11.755   -28.316    -2.064    -2.711
  25      17.656    19.255   -36.910   -18.433   -43.127   -40.654
  26      -8.932    -1.503    10.435   -20.746     6.571    -8.447
  27       6.910     6.691   -13.601    -7.292   -27.935   -24.367
  28     -13.352     1.519    11.833   -43.871    -3.910    -3.552
  29      19.732    13.689   -33.420   -22.114   -27.772   -33.049
  30      -8.610    17.432    -8.822   -30.963    10.677    10.867
  31     -14.175    -1.475    15.650   -40.731   -14.095     0.104
  32      -0.499     5.650    -5.151   -16.473    -7.210    -8.406
  33      16.701     3.260   -19.960   -16.857    -8.433   -29.528
  34      -5.181    -3.081     8.261   -18.250   -10.905     0.572
  35       6.253     7.736   -13.989   -21.922   -14.774   -16.557
  36      -5.580    -8.726    14.306   -42.118    -4.155    -6.050
  37      12.206    24.038   -36.244   -19.383   -38.409   -30.124
  38      17.071    -0.414   -16.657   -37.758     1.117    -0.619
  39      -7.253    -7.029    14.282   -41.625     9.926    -4.904
  40       0.047    -1.199     1.152   -16.512     1.517    -0.809
  41      11.833    42.887   -54.721   -30.455    -4.227     7.948
  42       5.508    14.435   -19.942   -35.205    -3.235    -2.644
  43      35.105    38.568   -73.673   -20.719    -1.053    -0.683
  44      25.546    29.619   -55.165   -15.007    -3.027    -3.165
  45      40.011    18.200   -58.210   -32.726     8.169    -3.891
  46      10.628     8.740   -19.368   -34.873    -2.173    -4.306
  47      32.188    33.772   -65.960   -15.493     5.227     6.159
  48      -2.411    10.989    -8.577   -10.313   -17.811     0.810
```

At Zr6, atom 6 of the table, the tensor's principal values are -13.86, -21.38 and 35.24 V/Å². As 1 V/Å² is 10²⁰ V/m², Vzz = 3.524×10²¹ V/m², and η = |-1.386 − (-2.138)|/3.524 = 0.21. Its coupling is C_Q = eQVzz/h = 0.02418 × (-176) × (3.524) = -14.997 MHz.

| Site | Atoms | Vzz (10²¹ V/m²) | η |
| --- | --- | --- | --- |
| Zr1 | 1 | -2.077 ± 0.121 | 0.81 ± 0.16 |
| Zr2 | 1 | -3.233 ± 0.023 | 0.69 ± 0.09 |
| Zr3 | 1 | +2.450 ± 0.291 | 0.51 ± 0.16 |
| Zr4 | 1 | -3.069 ± 0.128 | 1.00 ± 0.02 |
| Zr5 | 1 | +3.508 ± 0.026 | 0.27 ± <0.01 |
| Zr6 | 1 | +3.524 ± 0.011 | 0.21 ± 0.03 |
| Zr7 | 1 | +2.736 ± 0.315 | 0.80 ± 0.11 |
| Zr8 | 1 | -3.090 ± 0.094 | 0.99 ± 0.02 |
| Zr9 | 1 | +2.816 ± 0.306 | 0.88 ± 0.13 |
| Zr10 | 1 | -3.324 ± 0.018 | 0.79 ± 0.03 |
| Zr11 | 1 | +3.519 ± 0.028 | 0.36 ± 0.01 |
| Zr12 | 1 | +3.459 ± <0.001 | 0.35 ± 0.02 |
| Zr13 | 1 | +2.677 ± 0.357 | 0.43 ± 0.16 |
| Zr14 | 1 | +2.989 ± 0.066 | 0.99 ± 0.02 |
| Zr15 | 1 | +2.617 ± 0.357 | 0.57 ± 0.17 |
| Zr16 | 1 | -3.043 ± 0.139 | 0.96 ± 0.01 |
| Zr17 | 1 | +3.416 ± 0.022 | 0.28 ± 0.01 |
| Zr18 | 1 | +3.252 ± 0.002 | 0.29 ± 0.03 |
| Zr19 | 1 | +2.760 ± 0.318 | 0.72 ± 0.11 |
| Zr20 | 1 | -3.113 ± 0.091 | 0.98 ± 0.02 |
| Zr21 | 1 | +3.022 ± 0.292 | 0.84 ± 0.11 |
| Zr22 | 1 | -3.326 ± 0.018 | 0.75 ± 0.04 |
| Zr23 | 1 | +3.370 ± 0.017 | 0.35 ± 0.03 |
| Zr24 | 1 | +3.424 ± 0.003 | 0.40 ± 0.03 |

| Site | Nucleus | C_Q (MHz) | Lines with no applied or hyperfine field (MHz) |
| --- | --- | --- | --- |
| Zr1 | ⁹¹Zr | +8.84 ± 0.52 | 2.05, 2.41 |
| Zr2 | ⁹¹Zr | +13.76 ± 0.10 | 2.94, 3.83 |
| Zr3 | ⁹¹Zr | -10.43 ± 1.24 | 1.96, 2.99 |
| Zr4 | ⁹¹Zr | +13.06 ± 0.54 | 3.46, 3.46 |
| Zr5 | ⁹¹Zr | -14.93 ± 0.11 | 2.41, 4.42 |
| Zr6 | ⁹¹Zr | -15.00 ± 0.05 | 2.36, 4.46 |
| Zr7 | ⁹¹Zr | -11.64 ± 1.34 | 2.68, 3.18 |
| Zr8 | ⁹¹Zr | +13.15 ± 0.40 | 3.45, 3.49 |
| Zr9 | ⁹¹Zr | -11.98 ± 1.30 | 2.92, 3.23 |
| Zr10 | ⁹¹Zr | +14.15 ± 0.08 | 3.23, 3.88 |
| Zr11 | ⁹¹Zr | -14.98 ± 0.12 | 2.54, 4.39 |
| Zr12 | ⁹¹Zr | -14.72 ± <0.01 | 2.48, 4.32 |
| Zr13 | ⁹¹Zr | -11.39 ± 1.52 | 2.02, 3.30 |
| Zr14 | ⁹¹Zr | -12.72 ± 0.28 | 3.35, 3.37 |
| Zr15 | ⁹¹Zr | -11.14 ± 1.52 | 2.18, 3.16 |
| Zr16 | ⁹¹Zr | +12.95 ± 0.59 | 3.34, 3.45 |
| Zr17 | ⁹¹Zr | -14.54 ± 0.09 | 2.35, 4.30 |
| Zr18 | ⁹¹Zr | -13.84 ± 0.01 | 2.26, 4.09 |
| Zr19 | ⁹¹Zr | -11.74 ± 1.35 | 2.56, 3.25 |
| Zr20 | ⁹¹Zr | +13.25 ± 0.39 | 3.46, 3.52 |
| Zr21 | ⁹¹Zr | -12.86 ± 1.24 | 3.05, 3.49 |
| Zr22 | ⁹¹Zr | +14.16 ± 0.08 | 3.15, 3.90 |
| Zr23 | ⁹¹Zr | -14.34 ± 0.07 | 2.42, 4.20 |
| Zr24 | ⁹¹Zr | -14.57 ± 0.01 | 2.53, 4.25 |

## Zr, a competing phase

Within 0.02 Å its space group is P63/mmc, and its cell of 2 atoms has these vectors in Å, which fix x, y and z: a₁ = (3.2416, 0.0000, 0.0000); a₂ = (-1.6208, 2.8073, 0.0000); a₃ = (0.0000, 0.0000, 5.1327). Each atom's number in VASP's tables for this cell (a supercell has its own), its site and its fractional coordinates are:

```
  1 Zr1   0.33333 0.66667 0.25000
  2 Zr1   0.66667 0.33333 0.75000
```

| Site | Atoms in the cell | Neighbours (within 1.2 times either atom's nearest, as they are or scaled by covalent radii, with no atom but hydrogen between; a cation among anions lists only those) |
| --- | --- | --- |
| Zr1 | 2 | 12 Zr at 3.18–3.24 Å |

The main run is in r²SCAN, on a 15×15×8 mesh of k-points. Its settings, its last cycles and its gradients are:

```
ENCUT = 600
LASPH = True
EDIFF = 4e-07
ISMEAR = 0
SIGMA = 0.1
METAGGA = R2SCAN
LEFG = True

       N       E                     dE             d eps       ncg     rms          rms(c)
DAV:   7    -0.491079866778E+02   -0.55486E-05   -0.73645E-07  5764   0.740E-03    0.847E-04
DAV:   8    -0.491079951404E+02   -0.84626E-05   -0.16280E-07  3440   0.308E-03    0.165E-04
DAV:   9    -0.491079947676E+02    0.37281E-06   -0.18883E-08  3240   0.178E-03
   1 F= -.49107995E+02 E0= -.49104127E+02  d E =-.773486E-02

Electric field gradients (V/A^2)
---------------------------------------------------------------------
 ion       V_xx      V_yy      V_zz      V_xy      V_xz      V_yz
---------------------------------------------------------------------
   1     -24.010   -24.009    48.019     0.001     0.000     0.001
   2     -24.010   -24.009    48.019     0.001     0.000     0.001
```

For an error bar it is repeated in LAK, on a 15×15×8 mesh of k-points. Its settings, its last cycles and its gradients are:

```
ENCUT = 600
LASPH = True
EDIFF = 4e-07
ISMEAR = 0
SIGMA = 0.1
METAGGA = LAK
LEFG = True

       N       E                     dE             d eps       ncg     rms          rms(c)
DAV:   9     0.277983525475E+02   -0.50551E-06   -0.14091E-07  3428   0.374E-03    0.448E-04
DAV:  10     0.277983539615E+02    0.14140E-05   -0.46607E-08  3236   0.252E-03    0.148E-04
DAV:  11     0.277983537597E+02   -0.20178E-06   -0.12031E-08  3172   0.152E-03
   1 F= 0.27798354E+02 E0= 0.27801534E+02  d E =-.636047E-02

Electric field gradients (V/A^2)
---------------------------------------------------------------------
 ion       V_xx      V_yy      V_zz      V_xy      V_xz      V_yz
---------------------------------------------------------------------
   1     -23.494   -23.493    46.987     0.001     0.000     0.000
   2     -23.494   -23.493    46.987     0.001     0.000     0.001
```

At Zr1, atom 1 of the table, the tensor's principal values are -24.01, -24.01 and 48.02 V/Å². As 1 V/Å² is 10²⁰ V/m², Vzz = 4.802×10²¹ V/m², and η = |-2.401 − (-2.401)|/4.802 = 0.00. Its coupling is C_Q = eQVzz/h = 0.02418 × (-176) × (4.802) = -20.435 MHz.

| Site | Atoms | Vzz (10²¹ V/m²) | η |
| --- | --- | --- | --- |
| Zr1 | 2 | +4.802 ± 0.103 | 0.00 ± <0.01 |

| Site | Nucleus | C_Q (MHz) | Lines with no applied or hyperfine field (MHz) |
| --- | --- | --- | --- |
| Zr1 | ⁹¹Zr | -20.44 ± 0.44 | 3.07, 6.13 |

## Nd, a competing phase

Within 0.02 Å its space group is P63/mmc, and its cell of 4 atoms has these vectors in Å, which fix x, y and z: a₁ = (3.6757, 0.0000, 0.0000); a₂ = (-1.8379, 3.1833, 0.0000); a₃ = (0.0000, 0.0000, 11.8826). Each atom's number in VASP's tables for this cell (a supercell has its own), its site and its fractional coordinates are:

```
  1 Nd1   0.00000 0.00000 0.00000
  2 Nd1   0.00000 0.00000 0.50000
  3 Nd2   0.33333 0.66667 0.25000
  4 Nd2   0.66667 0.33333 0.75000
```

| Site | Atoms in the cell | Neighbours (within 1.2 times either atom's nearest, as they are or scaled by covalent radii, with no atom but hydrogen between; a cation among anions lists only those) |
| --- | --- | --- |
| Nd1 | 2 | 12 Nd at 3.65–3.68 Å |
| Nd2 | 2 | 12 Nd at 3.65–3.68 Å |

The main run is in r²SCAN, on a 13×13×4 mesh of k-points. Its settings, its last cycles and its gradients are:

```
ENCUT = 600
LASPH = True
EDIFF = 8e-07
ISMEAR = 0
SIGMA = 0.1
METAGGA = R2SCAN
LEFG = True

       N       E                     dE             d eps       ncg     rms          rms(c)
DAV:   7    -0.117655205489E+03   -0.67315E-05   -0.89967E-06  5207   0.188E-02    0.385E-03
DAV:   8    -0.117655206423E+03   -0.93429E-06   -0.62502E-07  2822   0.532E-03    0.116E-03
DAV:   9    -0.117655206661E+03   -0.23817E-06   -0.24957E-07  2588   0.318E-03
   1 F= -.11765521E+03 E0= -.11764487E+03  d E =-.206686E-01

Electric field gradients (V/A^2)
---------------------------------------------------------------------
 ion       V_xx      V_yy      V_zz      V_xy      V_xz      V_yz
---------------------------------------------------------------------
   1      -9.990    -9.990    19.980     0.000     0.000     0.000
   2      -9.990    -9.990    19.980     0.000     0.000     0.000
   3      -7.264    -7.264    14.529     0.000     0.000     0.000
   4      -7.264    -7.264    14.529     0.000     0.000     0.000
```

For an error bar it is repeated in LAK, on a 13×13×4 mesh of k-points. Its settings, its last cycles and its gradients are:

```
ENCUT = 600
LASPH = True
EDIFF = 8e-07
ISMEAR = 0
SIGMA = 0.1
METAGGA = LAK
LEFG = True

       N       E                     dE             d eps       ncg     rms          rms(c)
DAV:  26     0.170546671572E+03    0.21672E-05   -0.31848E-06  3683   0.879E-03    0.216E-02
DAV:  27     0.170546673194E+03    0.16220E-05   -0.81808E-06  4494   0.123E-02    0.806E-03
DAV:  28     0.170546672847E+03   -0.34710E-06   -0.18020E-06  2900   0.575E-03
   1 F= 0.17054667E+03 E0= 0.17055702E+03  d E =-.206926E-01

Electric field gradients (V/A^2)
---------------------------------------------------------------------
 ion       V_xx      V_yy      V_zz      V_xy      V_xz      V_yz
---------------------------------------------------------------------
   1     -10.758   -10.758    21.516     0.000    -0.000    -0.000
   2     -10.758   -10.758    21.516     0.000    -0.000    -0.000
   3      -7.128    -7.128    14.256     0.000    -0.000    -0.000
   4      -7.128    -7.128    14.256     0.000    -0.000    -0.000
```

Every gradient is under 0.005×10²¹ V/m², which is the numerical noise.

| Site | Atoms | Vzz (10²¹ V/m²) | η |
| --- | --- | --- | --- |

## Tb, a competing phase

Within 0.02 Å its space group is P63/mmc, and its cell of 2 atoms has these vectors in Å, which fix x, y and z: a₁ = (3.6567, 0.0000, 0.0000); a₂ = (-1.8283, 3.1668, 0.0000); a₃ = (0.0000, 0.0000, 5.6073). Each atom's number in VASP's tables for this cell (a supercell has its own), its site and its fractional coordinates are:

```
  1 Tb1   0.33333 0.66667 0.75000
  2 Tb1   0.66667 0.33333 0.25000
```

| Site | Atoms in the cell | Neighbours (within 1.2 times either atom's nearest, as they are or scaled by covalent radii, with no atom but hydrogen between; a cation among anions lists only those) |
| --- | --- | --- |
| Tb1 | 2 | 12 Tb at 3.51–3.66 Å |

The main run is in r²SCAN, on a 13×13×8 mesh of k-points. Its settings, its last cycles and its gradients are:

```
ENCUT = 600
LASPH = True
EDIFF = 4e-07
ISMEAR = 0
SIGMA = 0.1
METAGGA = R2SCAN
LEFG = True

       N       E                     dE             d eps       ncg     rms          rms(c)
DAV:   5    -0.624455199874E+02    0.44027E-05   -0.22776E-04  4544   0.112E-01    0.843E-02
DAV:   6    -0.624455002871E+02    0.19700E-04   -0.26278E-05  4192   0.313E-02    0.577E-03
DAV:   7    -0.624455003156E+02   -0.28497E-07   -0.20821E-06  4648   0.106E-02
   1 F= -.62445500E+02 E0= -.62438569E+02  d E =-.138625E-01

Electric field gradients (V/A^2)
---------------------------------------------------------------------
 ion       V_xx      V_yy      V_zz      V_xy      V_xz      V_yz
---------------------------------------------------------------------
   1     -41.756   -41.757    83.513    -0.000    -0.000    -0.000
   2     -41.756   -41.757    83.513    -0.000     0.000     0.000
```

For an error bar it is repeated in LAK, on a 13×13×8 mesh of k-points. Its settings, its last cycles and its gradients are:

```
ENCUT = 600
LASPH = True
EDIFF = 4e-07
ISMEAR = 0
SIGMA = 0.1
METAGGA = LAK
LEFG = True

       N       E                     dE             d eps       ncg     rms          rms(c)
DAV:   8     0.101659743233E+03   -0.56123E-05   -0.35733E-07  2680   0.453E-03    0.328E-03
DAV:   9     0.101659745730E+03    0.24965E-05   -0.57385E-08  2328   0.201E-03    0.114E-03
DAV:  10     0.101659745489E+03   -0.24098E-06   -0.13185E-08  2280   0.102E-03
   1 F= 0.10165975E+03 E0= 0.10166696E+03  d E =-.144379E-01

Electric field gradients (V/A^2)
---------------------------------------------------------------------
 ion       V_xx      V_yy      V_zz      V_xy      V_xz      V_yz
---------------------------------------------------------------------
   1     -44.640   -44.640    89.281    -0.000    -0.000    -0.000
   2     -44.640   -44.640    89.281    -0.000     0.000     0.000
```

Every gradient is under 0.005×10²¹ V/m², which is the numerical noise.

| Site | Atoms | Vzz (10²¹ V/m²) | η |
| --- | --- | --- | --- |

## Pictures

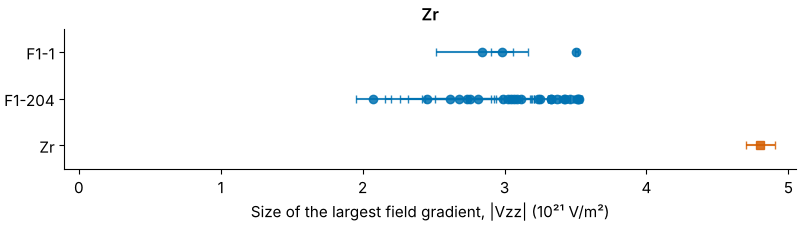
The size of the largest principal field gradient, |Vzz|, at each site of TbNd2Zr3 (F1), as circles, and of its competing phases, as squares, in VASP's r²SCAN. A bar is the change to LAK.

## Wall times

Each is the whole time from the start to the converged result. Like runs can differ several times over from one machine to another.

```
VASP, r²SCAN, field gradients, TbNd2Zr3 (F1-1), 24 atoms, 600 eV, 8×8×2 k-points: 72.6 min on 16 virtual CPU cores (AMD EPYC)
VASP, LAK, field gradients, TbNd2Zr3 (F1-1), 24 atoms, 600 eV, 8×8×2 k-points: 75.5 min on 16 virtual CPU cores (AMD EPYC)
VASP, r²SCAN, field gradients, TbNd2Zr3 (F1-204), 48 atoms, 600 eV, 6×6×2 k-points: 113.0 min on 60 virtual CPU cores (AMD EPYC)
VASP, LAK, field gradients, TbNd2Zr3 (F1-204), 48 atoms, 600 eV, 6×6×2 k-points: 157.8 min on 60 virtual CPU cores (Intel(R) Xeon(R) Processor)
VASP, r²SCAN, field gradients, Zr, 2 atoms, 600 eV, 15×15×8 k-points: 2.1 min on 16 virtual CPU cores (Intel(R) Xeon(R) Processor @ 2.80GHz)
VASP, LAK, field gradients, Zr, 2 atoms, 600 eV, 15×15×8 k-points: 0.62 min on 16 virtual CPU cores (AMD EPYC)
VASP, r²SCAN, field gradients, Nd, 4 atoms, 600 eV, 13×13×4 k-points: 1.8 min on 16 virtual CPU cores (AMD EPYC)
VASP, LAK, field gradients, Nd, 4 atoms, 600 eV, 13×13×4 k-points: 2.1 min on 16 virtual CPU cores (AMD EPYC)
VASP, r²SCAN, field gradients, Tb, 2 atoms, 600 eV, 13×13×8 k-points: 0.33 min on 16 virtual CPU cores (AMD EPYC)
VASP, LAK, field gradients, Tb, 2 atoms, 600 eV, 13×13×8 k-points: 0.48 min on 16 virtual CPU cores (AMD EPYC)
```

Further known sources of error: the PAW files or their frozen cores.
